# Growing a film: the amorphous limit and substrates: RbMgAuBr4, polymorph S3

The nominal charges in RbMgAuBr4 are Rb +1, Mg +2, Au +1 and Br -1.

Five copies of S1, of 112 atoms each, were melted in the learned potential at 1600 K, which is superheated and no melting point, and held there for 8 ps. Each liquid was relaxed as it stood, and also cooled from 1200 to 320 K at 27.5 K/ps and then relaxed.

To melt it, the crystal was expanded and heated in steps. The slowest element's mean square displacement in each step, as the median of the five, and then in each held liquid over its second half:
```
1200 K  1.70 Å²
1600 K  7.01 Å²
in the liquids: 10.5 10.6 9.0 8.8 7.8 Å²
```

Energies in meV/atom at 0 K. Strongest Bragg peak (S1 has 0.87; above 0.5 not counted as a glass). Share of the nominal anions bonded to another one.
```
melt  quench   E - E(S1)  V/V(S1)  Bragg peak  paired anions
   1  at once      +66.4     1.18        0.19           0.00
   2  at once      +68.6     1.17        0.18           0.00
   3  at once      +74.1     1.17        0.15           0.00
   4  at once      +63.6     1.14        0.18           0.00
   5  at once      +58.8     1.12        0.21           0.00
   1  cooled       +58.6     1.15        0.14           0.00
   2  cooled       +54.7     1.15        0.16           0.00
   3  cooled       +50.0     1.13        0.15           0.00
   4  cooled       +56.7     1.19        0.17           0.00
   5  cooled       +55.4     1.16        0.15           0.00
at once: 5 glasses, lowest +58.8, mean +66.3, standard deviation 5.7
cooled: 5 glasses, lowest +50.0, mean +55.1, standard deviation 3.2
```

The samples are small and were cooled in picoseconds, so a real amorphous film would lie lower, and the limit is an upper bound. The standard deviation is between melts, and leaves out the error of the potential. Only lattices were compared, with nothing calculated of the interface or of reactions at it. Matches in large cells often arise by chance.

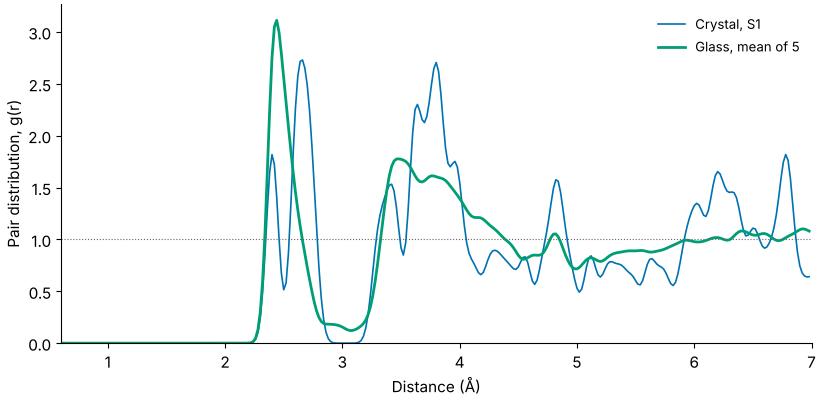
The pair distribution of all atoms in S1 and in the cooled glasses, broadened by 0.05 Å.

Each close polymorph's matches follow. Planes are indexed in the conventional cell on the first line, and a positive strain stretches the film.

```
S3: P1, a b c 6.750 9.813 13.127, angles 105.7 91.7 90.4, from DFT
substrate  face        film plane  cells, film:substrate  area (Å²)  film's strains (%)
KTaO3      (1 1 0)     (0 0 1)                       1:3       67.3  +2.23 -0.65
GaAs       (1 1 0)     (0 0 1)                       1:3       67.7  +2.56 -0.33
Ge         (1 1 0)     (0 0 1)                       1:3       67.8  +2.65 -0.24
SrTiO3     (1 1 0)     (0 0 1)                       1:3       64.4  +0.05 -2.77
MgO        (0 0 1)     (0 1 0)                      1:10       87.6  +1.51 -2.52
Cu         (1 1 1)     (0 1 -1)                     1:17       93.3  -0.55 -1.32
substrates that match: 6 of 29
```

```
S4: P-1, a b c 9.844 13.148 13.534, angles 87.6 90.0 74.1, from DFT
substrates that match: 0 of 29
```

```
S7: P1, a b c 6.756 9.849 13.019, angles 104.6 92.1 90.2, from DFT
substrate  face        film plane  cells, film:substrate  area (Å²)  film's strains (%)
KTaO3      (1 1 0)     (0 0 1)                       1:3       67.3  +2.09 -0.98
GaAs       (1 1 0)     (0 0 1)                       1:3       67.7  +2.42 -0.66
Ge         (1 1 0)     (0 0 1)                       1:3       67.8  +2.51 -0.58
MgO        (0 0 1)     (0 1 0)                      1:10       87.6  +2.50 -2.73
Cu         (1 1 1)     (0 1 -1)                     1:17       93.3  -1.23 -1.45
substrates that match: 5 of 29
```

```
S1: P2_1, a b c 9.758 6.804 13.109, angles 90.0 105.7 90.0, from DFT
substrate  face        film plane  cells, film:substrate  area (Å²)  film's strains (%)
KTaO3      (1 1 0)     (0 0 1)                       1:3       67.3  +1.37 -0.05
GaAs       (1 1 0)     (0 0 1)                       1:3       67.7  +1.70 +0.28
Ge         (1 1 0)     (0 0 1)                       1:3       67.8  +1.78 +0.36
SrTiO3     (1 1 0)     (0 0 1)                       1:3       64.4  -0.79 -2.18
MgO        (0 0 1)     (1 0 0)                      1:10       87.6  +0.99 -2.71
substrates that match: 5 of 29
```

```
S2: P-1, a b c 6.834 14.017 18.085, angles 74.1 88.3 87.7, from DFT
substrate  face        film plane  cells, film:substrate  area (Å²)  film's strains (%)
Cu         (1 1 1)     (0 0 1)                      1:17       93.3  +0.07 -2.56
Al2O3      (0 1 -1 2)  (0 0 1)                       1:4       97.2  +2.93 -1.32
substrates that match: 2 of 29
```

```
S5: P1, a b c 6.836 14.048 18.218, angles 73.5 88.9 88.1, from DFT
substrate  face        film plane  cells, film:substrate  area (Å²)  film's strains (%)
Cu         (1 1 1)     (0 0 1)                      1:17       93.3  -0.21 -2.56
substrates that match: 1 of 29
```

```
S6: P1, a b c 9.771 13.119 13.567, angles 91.0 90.6 105.2, from DFT
substrates that match: 0 of 29
```

```
S8: P2_1/c, a b c 12.657 6.778 9.986, angles 90.0 104.2 90.0, from DFT
substrate  face        film plane  cells, film:substrate  area (Å²)  film's strains (%)
GaAs       (1 1 0)     (1 0 0)                       1:3       67.7  +2.08 -2.01
Ge         (1 1 0)     (1 0 0)                       1:3       67.8  +2.16 -1.93
KTaO3      (1 1 0)     (1 0 0)                       1:3       67.3  +1.75 -2.32
Cu         (1 1 1)     (1 0 -1)                     1:17       93.3  +0.77 -2.86
substrates that match: 4 of 29
```

```
S10: P-1, a b c 6.659 7.269 9.489, angles 73.9 77.3 86.8, from DFT
substrate  face        film plane  cells, film:substrate  area (Å²)  film's strains (%)
Cu         (1 1 1)     (0 1 1)                      1:12       65.9  +0.51 -2.45
TiO2       (1 1 0)     (0 0 1)                       2:5       95.6  +1.31 -2.34
substrates that match: 2 of 29
```

```
S167: P2_1/m, a b c 6.764 7.270 9.072, angles 90.0 103.9 90.0, from DFT
substrate  face        film plane  cells, film:substrate  area (Å²)  film's strains (%)
InP        (1 1 0)     (1 0 -1)                      1:3       73.5  +2.74 -0.82
Pt         (1 1 1)     (0 0 1)                      2:15      100.2  +2.68 -0.72
MgF2       (1 1 0)     (0 1 0)                       2:6      118.1  +0.68 -1.48
KCl        (0 0 1)     (0 1 0)                       2:6      116.5  +0.13 -2.36
TiO2       (1 1 0)     (0 1 0)                       2:6      114.8  -0.80 -2.87
substrates that match: 5 of 29
```

```
S244: P2_1/c, a b c 8.911 13.487 7.284, angles 90.0 90.1 90.0, from DFT
substrate  face        film plane  cells, film:substrate  area (Å²)  film's strains (%)
KCl        (0 0 1)     (0 0 1)                       1:6      116.5  -1.13 -2.00
TiO2       (1 1 0)     (1 1 0)                       1:6      114.8  -0.12 -2.42
MgF2       (1 1 0)     (1 1 0)                       1:6      118.1  +2.52 -2.14
substrates that match: 3 of 29
```

Those substrates' conventional cells, in Å, as relaxed in r²SCAN+rVV10:
```
KTaO3    Pm-3m     3.982 3.982 3.982
GaAs     F-43m     5.649 5.649 5.649
Ge       Fd-3m     5.654 5.654 5.654
SrTiO3   Pm-3m     3.897 3.897 3.897
MgO      Fm-3m     4.187 4.187 4.187
Cu       Fm-3m     3.561 3.561 3.561
Al2O3    R-3c      4.750 4.750 12.962
TiO2     P4_2/mnm  4.583 4.583 2.951
InP      F-43m     5.887 5.887 5.887
Pt       Fm-3m     3.929 3.929 3.929
MgF2     P4_2/mnm  4.595 4.595 3.030
KCl      Fm-3m     6.230 6.230 6.230
```
